# Phonon polaritons: KRbAgSn3F9, polymorph F1

The nominal charges in KRbAgSn3F9 are K +1, Rb +1, Ag +1, Sn +2 and F -1.

## Ordering F1-1 (P1)

It stands for 66% of the polymorph at 300 K. Its modes are its own, so what follows isn't averaged with other orderings.

The modes are from r²SCAN+rVV10, and the response to a field from r²SCAN, in our DFT code.

Light and a polar vibration of the same frequency mix into a phonon polariton. Its wave vector is k = 2πν√ε(ν), where ε(ν) is ε∞ plus each mode's S/(ν₀² − ν²). The strengths S follow from the Born charges and the modes, and are printed in the log of the infrared spectrum.

With ε∞ of 3.084, 3.126 and 2.825 along x, y and z, and without damping, these give the following. A dash marks a negative permittivity, at which no wave travels. Only the diagonal is used, which is approximate in a crystal of this low symmetry.

| cm⁻¹ | ε xx | ε yy | ε zz | k/2π along x, y, z's fields (cm⁻¹) |
| --- | --- | --- | --- | --- |
| 10.4 | 12.80 | 18.46 | 6.04 | 37 45 26 |
| 20.4 | 7.83 | 17.49 | 5.90 | 57 85 50 |
| 30.4 | 32.91 | 63.35 | 6.67 | 174 242 79 |
| 40.4 | 10.19 | 8.93 | 6.60 | 129 121 104 |
| 50.4 | 9.43 | 19.68 | 6.73 | 155 224 131 |
| 60.4 | 12.67 | 19.80 | 6.06 | 215 269 149 |
| 70.4 | 49.26 | 85.67 | 6.92 | 494 652 185 |
| 80.4 | 6.20 | 2.63 | 10.05 | 200 130 255 |
| 90.4 | 5.67 | -2.97 | 7.50 | 215 – 248 |
| 100.4 | 12.22 | 10.34 | -6.47 | 351 323 – |
| 110.4 | 34.31 | 8.73 | 13.50 | 647 326 406 |
| 120.4 | 5.73 | 9.71 | 9.73 | 288 375 376 |
| 130.4 | 8.35 | 16.64 | 15.57 | 377 532 515 |
| 140.4 | 15.19 | 15.41 | 10.62 | 547 551 458 |
| 150.4 | 6.64 | 20.83 | -5.99 | 388 686 – |
| 160.4 | 59.69 | 212.28 | 9.79 | 1239 2337 502 |
| 170.4 | 3.80 | 8.05 | -6.46 | 332 484 – |
| 180.4 | -49.79 | -99.75 | 1.80 | – – 242 |
| 190.4 | -6.52 | -19.85 | 2.83 | – – 321 |
| 200.4 | 12.26 | 15.58 | 0.98 | 702 791 198 |
| 210.4 | 18.22 | 55.98 | 1.75 | 898 1574 278 |
| 220.4 | -8.19 | -21.61 | 4.20 | – – 452 |
| 230.4 | -14.65 | -13.73 | 4.01 | – – 461 |
| 240.4 | -3.42 | -5.81 | 4.84 | – – 529 |
| 250.4 | -0.65 | -2.64 | 7.28 | – – 676 |
| 260.4 | 0.74 | -0.51 | 36.65 | 224 – 1576 |
| 270.4 | 1.53 | 0.29 | -1.84 | 334 145 – |
| 280.4 | 2.51 | 1.96 | 2.37 | 444 393 431 |
| 290.4 | 4.90 | 6.30 | 29.72 | 643 729 1583 |
| 300.4 | 141.25 | 301.80 | 5.89 | 3570 5219 729 |
| 310.4 | 1.80 | -1.22 | 0.57 | 417 – 235 |
| 320.4 | 3.32 | 1.79 | 1.60 | 584 429 405 |
| 330.4 | 5.75 | 7.05 | 2.10 | 793 877 478 |
| 340.4 | -2.40 | -11.38 | 2.39 | – – 527 |
| 350.4 | -29.05 | -13.47 | 2.52 | – – 556 |
| 360.4 | 0.73 | -0.26 | 2.85 | 308 – 608 |
| 370.4 | 2.23 | 1.15 | 3.04 | 553 397 646 |
| 380.4 | 3.42 | 2.71 | 3.23 | 703 626 684 |
| 390.4 | 2.34 | -0.23 | 3.43 | 597 – 723 |
| 400.4 | 1.51 | -1.31 | 3.60 | 492 – 759 |
| 410.4 | 2.87 | 0.63 | 3.82 | 695 326 802 |
| 420.4 | 3.64 | 1.45 | 4.07 | 803 506 848 |
| 430.4 | 4.46 | 2.09 | 4.38 | 908 623 901 |
| 440.4 | 5.63 | 2.83 | 4.79 | 1045 741 964 |
| 450.4 | 8.01 | 4.11 | 5.38 | 1274 913 1045 |
| 460.4 | 19.06 | 9.43 | 6.46 | 2010 1414 1170 |
| 470.4 | -10.29 | -4.18 | 7.60 | – – 1296 |
| 480.4 | -0.58 | 2.90 | 7.71 | – 818 1334 |
| 490.4 | -7.02 | -2.64 | -8.36 | – – – |
| 500.4 | -0.48 | 0.82 | -12.00 | – 454 – |
| 510.4 | 4.94 | 2.93 | 11.15 | 1134 874 1704 |
| 520.4 | -3.25 | -1.07 | -5.96 | – – – |
| 530.4 | -0.59 | 0.35 | -2.10 | – 315 – |
| 540.4 | 0.22 | 0.84 | -0.75 | 255 496 – |
| 550.4 | 0.59 | 1.06 | -0.02 | 424 568 – |
| 560.4 | 0.93 | 1.29 | 0.45 | 541 637 377 |
| 570.4 | 1.16 | 1.45 | 0.78 | 616 686 505 |
| 580.4 | 1.34 | 1.57 | 1.03 | 673 728 590 |
| 590.4 | 1.49 | 1.68 | 1.23 | 721 765 654 |
| 600.4 | 1.61 | 1.77 | 1.38 | 762 798 706 |
| 610.4 | 1.71 | 1.84 | 1.51 | 799 829 750 |
| 620.4 | 1.80 | 1.91 | 1.62 | 833 858 789 |
| 630.4 | 1.88 | 1.98 | 1.71 | 865 886 824 |
| 640.4 | 1.95 | 2.03 | 1.79 | 895 913 856 |
| 650.4 | 2.01 | 2.08 | 1.86 | 923 938 886 |
| 660.4 | 2.07 | 2.13 | 1.92 | 950 963 915 |
| 670.4 | 2.12 | 2.17 | 1.97 | 976 988 941 |
| 680.4 | 2.17 | 2.21 | 2.02 | 1001 1012 967 |
| 690.4 | 2.21 | 2.25 | 2.06 | 1026 1035 992 |

Where some of the whole tensor's principal values are negative and others positive the crystal is hyperbolic, and guides light on cones. These are the ranges over which the number of negative values stays the same, leaving out those narrower than 3 cm⁻¹:

| From (cm⁻¹) | To (cm⁻¹) | Signs |
| --- | --- | --- |
| 32 | 35 | one principal value negative |
| 73 | 78 | one principal value negative |
| 88 | 92 | one principal value negative |
| 143 | 148 | one principal value negative |
| 148 | 152 | two negative |
| 161 | 167 | one principal value negative |
| 180 | 185 | one principal value negative |
| 188 | 191 | two negative |
| 192 | 195 | one principal value negative |
| 213 | 219 | one principal value negative |
| 223 | 227 | one principal value negative |
| 230 | 236 | two negative |
| 238 | 243 | two negative |
| 243 | 262 | one principal value negative |
| 262 | 265 | two negative |
| 266 | 274 | two negative |
| 291 | 294 | one principal value negative |
| 305 | 308 | two negative |
| 308 | 318 | one principal value negative |
| 338 | 350 | one principal value negative |
| 350 | 356 | two negative |
| 356 | 368 | one principal value negative |
| 393 | 433 | one principal value negative |
| 465 | 472 | one principal value negative |
| 472 | 478 | one principal value negative |
| 482 | 487 | one principal value negative |
| 490 | 496 | one principal value negative |
| 496 | 503 | two negative |
| 503 | 507 | one principal value negative |
| 516 | 542 | two negative |
| 542 | 547 | one principal value negative |
| 547 | 553 | one principal value negative |

A flat face binds a surface polariton near where ε rises through −1, and a small sphere resonates where it rises through −2. Taking each axis as if it were isotropic, and leaving out crossings that lie within 1 cm⁻¹ of a mode with strength along that axis:

| Axis | ε = −1 (cm⁻¹) | ε = −2 (cm⁻¹) |
| --- | --- | --- |
| x | 34, 47, 77, 145, 164, 183, 192, 218, 248, 341, 356, 396, 476, 487, 493, 500, 527 | 33, 47, 77, 145, 164, 183, 192, 218, 244, 303, 341, 354, 395, 475, 486, 492, 499, 523 |
| y | 35, 80, 91, 167, 184, 194, 207, 225, 259, 311, 346, 357, 401, 474, 485, 491, 498, 514, 521 | 35, 79, 91, 166, 184, 194, 207, 225, 254, 309, 345, 354, 399, 484, 491, 514, 518 |
| z | 102, 126, 132, 145, 153, 171, 177, 208, 272, 296, 306, 491, 505, 538 | 102, 145, 152, 171, 177, 207, 270, 295, 304, 491, 505, 531 |

With a break of under 0.5 cm⁻¹ taken as none, the widest band in which ε is under −1 is 226.7–248.5 cm⁻¹ along x, 226.7–258.6 cm⁻¹ along y and 513.1–538.0 cm⁻¹ along z. Such a band can end within 1 cm⁻¹ of a mode, and so at a crossing that the table leaves out.

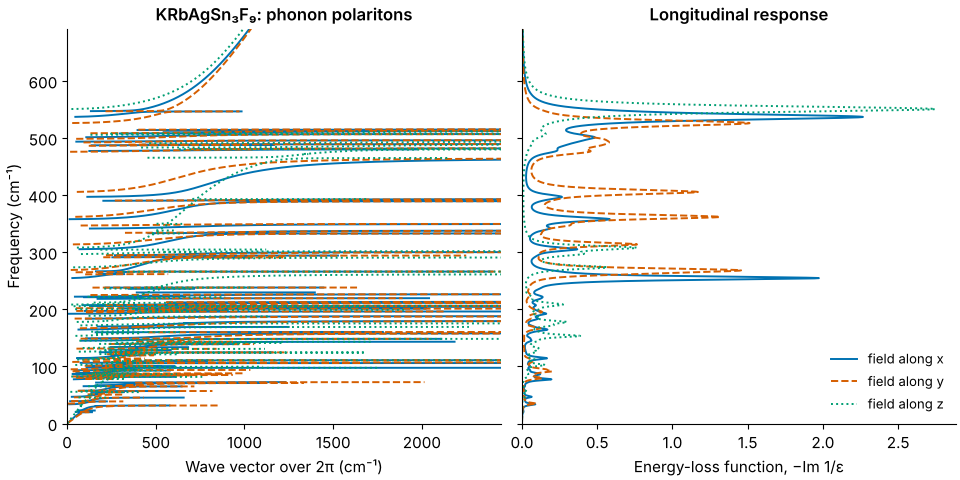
Left: the dispersion of light in ordering F1-1 (P1), without damping, for a field along each Cartesian axis. No wave travels where a curve is missing. Right: the energy-loss function with the assumed widths, which peaks at the longitudinal frequencies.

The widest ranges over which it is hyperbolic without a break, on a grid with steps of 0.12 cm⁻¹, are 220–275, 393–433 and 516–553 cm⁻¹.

## Ordering F1-3 (P1)

It stands for 20% of the polymorph at 300 K. Its modes are its own, so what follows isn't averaged with other orderings.

The modes are from r²SCAN+rVV10, and the response to a field from r²SCAN, in our DFT code.

Light and a polar vibration of the same frequency mix into a phonon polariton. Its wave vector is k = 2πν√ε(ν), where ε(ν) is ε∞ plus each mode's S/(ν₀² − ν²). The strengths S follow from the Born charges and the modes, and are printed in the log of the infrared spectrum.

With ε∞ of 3.055, 3.125 and 2.829 along x, y and z, and without damping, these give the following. A dash marks a negative permittivity, at which no wave travels. Only the diagonal is used, which is approximate in a crystal of this low symmetry.

| cm⁻¹ | ε xx | ε yy | ε zz | k/2π along x, y, z's fields (cm⁻¹) |
| --- | --- | --- | --- | --- |
| 10.4 | 12.81 | 17.15 | 5.97 | 37 43 25 |
| 20.4 | 21.68 | 20.71 | 6.07 | 95 93 50 |
| 30.4 | -0.11 | -21.11 | 6.12 | – – 75 |
| 40.4 | 8.45 | 7.64 | 6.36 | 117 112 102 |
| 50.4 | 10.16 | 15.57 | 6.60 | 161 199 130 |
| 60.4 | 11.94 | 16.94 | 5.20 | 209 249 138 |
| 70.4 | 25.17 | 41.59 | 6.81 | 353 454 184 |
| 80.4 | 0.59 | -11.60 | 12.03 | 62 – 279 |
| 90.4 | 0.62 | -3.95 | 1.97 | 71 – 127 |
| 100.4 | 5.15 | 3.65 | 6.30 | 228 192 252 |
| 110.4 | 8.45 | 12.79 | 12.31 | 321 395 387 |
| 120.4 | 7.10 | -7.50 | 22.18 | 321 – 567 |
| 130.4 | 10.06 | 8.67 | 4.96 | 414 384 290 |
| 140.4 | 30.57 | 17.01 | 30.34 | 776 579 773 |
| 150.4 | 5.63 | 16.85 | 2.28 | 357 617 227 |
| 160.4 | 120.75 | 270.95 | 29.22 | 1763 2640 867 |
| 170.4 | 5.63 | 4.23 | 1.65 | 404 350 219 |
| 180.4 | -2.34 | -6.91 | 1.99 | – – 254 |
| 190.4 | -6.43 | -6.15 | 3.79 | – – 371 |
| 200.4 | 4.48 | 13.90 | 6.42 | 424 747 508 |
| 210.4 | -9.44 | -21.70 | 0.34 | – – 122 |
| 220.4 | -14.81 | -7.84 | 3.28 | – – 399 |
| 230.4 | -7.66 | -9.43 | 4.06 | – – 464 |
| 240.4 | -2.52 | -5.42 | 4.87 | – – 530 |
| 250.4 | -0.31 | -2.26 | 7.13 | – – 669 |
| 260.4 | 1.06 | -0.52 | 24.89 | 268 – 1299 |
| 270.4 | 0.12 | 0.84 | -2.06 | 92 247 – |
| 280.4 | 2.57 | 2.37 | 3.07 | 449 432 491 |
| 290.4 | 4.10 | 6.41 | -6.16 | 588 735 – |
| 300.4 | 26.88 | 30.60 | 3.58 | 1557 1662 569 |
| 310.4 | -0.14 | -1.86 | 0.88 | – – 291 |
| 320.4 | 2.24 | 1.81 | 1.71 | 480 431 419 |
| 330.4 | 5.11 | 6.61 | 2.15 | 747 850 484 |
| 340.4 | -1.82 | -5.34 | 2.44 | – – 532 |
| 350.4 | 1.74 | 1.07 | 2.68 | 462 362 573 |
| 360.4 | 4.82 | 10.86 | 2.88 | 792 1187 612 |
| 370.4 | 2.12 | -1.07 | 3.07 | 539 – 649 |
| 380.4 | 3.44 | 1.93 | 3.25 | 706 528 685 |
| 390.4 | 12.28 | 16.48 | 3.43 | 1368 1585 723 |
| 400.4 | 1.84 | -1.11 | 3.62 | 544 – 762 |
| 410.4 | 2.93 | 0.53 | 3.83 | 703 298 803 |
| 420.4 | 3.63 | 1.32 | 4.08 | 801 483 849 |
| 430.4 | 4.37 | 1.95 | 4.38 | 900 601 901 |
| 440.4 | 5.45 | 2.65 | 4.78 | 1028 717 963 |
| 450.4 | 7.56 | 3.78 | 5.34 | 1238 875 1040 |
| 460.4 | 16.00 | 7.67 | 6.23 | 1841 1275 1149 |
| 470.4 | -14.09 | -5.35 | 8.47 | – – 1369 |
| 480.4 | 2.85 | 3.61 | 14.62 | 811 913 1837 |
| 490.4 | 6.62 | 2.82 | 21.43 | 1262 823 2270 |
| 500.4 | 0.17 | 3.97 | -10.83 | 207 998 – |
| 510.4 | -1.21 | -6.93 | -6.82 | – – – |
| 520.4 | -3.04 | -0.60 | -4.49 | – – – |
| 530.4 | -0.51 | 0.36 | -1.78 | – 320 – |
| 540.4 | 0.26 | 0.88 | -0.62 | 276 506 – |
| 550.4 | 0.64 | 0.92 | 0.05 | 439 527 121 |
| 560.4 | 0.95 | 1.21 | 0.49 | 547 618 394 |
| 570.4 | 1.18 | 1.39 | 0.81 | 618 672 514 |
| 580.4 | 1.35 | 1.52 | 1.05 | 674 717 596 |
| 590.4 | 1.49 | 1.64 | 1.24 | 721 755 658 |
| 600.4 | 1.61 | 1.73 | 1.40 | 762 790 709 |
| 610.4 | 1.71 | 1.81 | 1.52 | 799 822 753 |
| 620.4 | 1.80 | 1.89 | 1.63 | 832 852 792 |
| 630.4 | 1.88 | 1.95 | 1.72 | 863 880 826 |
| 640.4 | 1.94 | 2.01 | 1.80 | 893 907 858 |
| 650.4 | 2.00 | 2.06 | 1.86 | 921 934 888 |
| 660.4 | 2.06 | 2.11 | 1.92 | 948 959 916 |
| 670.4 | 2.11 | 2.15 | 1.98 | 973 984 943 |
| 680.4 | 2.15 | 2.19 | 2.03 | 998 1008 969 |

Where some of the whole tensor's principal values are negative and others positive the crystal is hyperbolic, and guides light on cones. These are the ranges over which the number of negative values stays the same, leaving out those narrower than 3 cm⁻¹:

| From (cm⁻¹) | To (cm⁻¹) | Signs |
| --- | --- | --- |
| 89 | 93 | one principal value negative |
| 126 | 129 | one principal value negative |
| 142 | 145 | one principal value negative |
| 146 | 154 | one principal value negative |
| 162 | 167 | one principal value negative |
| 187 | 194 | one principal value negative |
| 213 | 219 | one principal value negative |
| 226 | 232 | two negative |
| 238 | 241 | two negative |
| 241 | 263 | one principal value negative |
| 263 | 268 | two negative |
| 269 | 272 | two negative |
| 288 | 292 | one principal value negative |
| 292 | 296 | one principal value negative |
| 306 | 320 | one principal value negative |
| 336 | 362 | one principal value negative |
| 363 | 374 | one principal value negative |
| 392 | 434 | one principal value negative |
| 466 | 471 | one principal value negative |
| 472 | 479 | one principal value negative |
| 482 | 486 | one principal value negative |
| 496 | 500 | two negative |
| 501 | 504 | one principal value negative |
| 505 | 509 | one principal value negative |
| 512 | 516 | two negative |
| 517 | 543 | two negative |
| 543 | 546 | one principal value negative |

A flat face binds a surface polariton near where ε rises through −1, and a small sphere resonates where it rises through −2. Taking each axis as if it were isotropic, and leaving out crossings that lie within 1 cm⁻¹ of a mode with strength along that axis:

| Axis | ε = −1 (cm⁻¹) | ε = −2 (cm⁻¹) |
| --- | --- | --- |
| x | 74, 148, 181, 193, 217, 225, 246, 309, 341, 364, 394, 478, 484, 499, 507, 511, 527 | 74, 148, 180, 192, 216, 225, 242, 307, 340, 364, 394, 477, 483, 498, 506, 510, 523 |
| y | 39, 73, 87, 91, 169, 181, 192, 218, 257, 312, 345, 371, 401, 475, 483, 507, 518 | 39, 73, 87, 91, 168, 181, 191, 218, 252, 310, 343, 369, 398, 473, 483, 507, 514 |
| z | 144, 169, 175, 207, 272, 294, 503, 507, 511, 536 | 144, 169, 175, 206, 270, 293, 503, 507, 511, 529 |

With a break of under 0.5 cm⁻¹ taken as none, the widest band in which ε is under −1 is 226.2–246.4 cm⁻¹ along x, 226.2–257.4 cm⁻¹ along y and 512.3–536.4 cm⁻¹ along z. Such a band can end within 1 cm⁻¹ of a mode, and so at a crossing that the table leaves out.

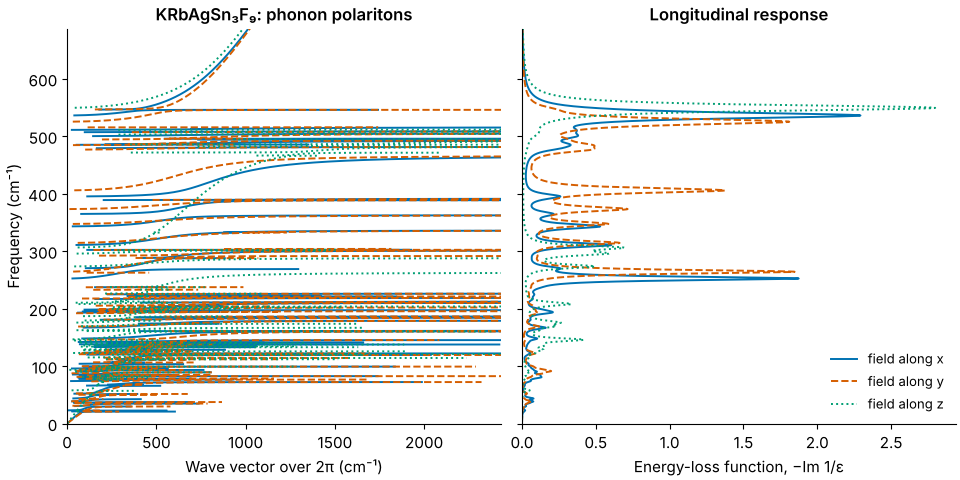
Left: the dispersion of light in ordering F1-3 (P1), without damping, for a field along each Cartesian axis. No wave travels where a curve is missing. Right: the energy-loss function with the assumed widths, which peaks at the longitudinal frequencies.

The widest ranges over which it is hyperbolic without a break, on a grid with steps of 0.11 cm⁻¹, are 213–274, 392–434 and 517–550 cm⁻¹.

## Ordering F1-4 (P1)

It stands for 13% of the polymorph at 300 K. Its modes are its own, so what follows isn't averaged with other orderings.

The modes are from r²SCAN+rVV10, and the response to a field from r²SCAN, in our DFT code.

Light and a polar vibration of the same frequency mix into a phonon polariton. Its wave vector is k = 2πν√ε(ν), where ε(ν) is ε∞ plus each mode's S/(ν₀² − ν²). The strengths S follow from the Born charges and the modes, and are printed in the log of the infrared spectrum.

With ε∞ of 3.052, 3.125 and 2.827 along x, y and z, and without damping, these give the following. A dash marks a negative permittivity, at which no wave travels. Only the diagonal is used, which is approximate in a crystal of this low symmetry.

| cm⁻¹ | ε xx | ε yy | ε zz | k/2π along x, y, z's fields (cm⁻¹) |
| --- | --- | --- | --- | --- |
| 10.4 | 12.08 | 17.13 | 6.26 | 36 43 26 |
| 20.4 | 14.67 | 19.37 | 6.40 | 78 90 52 |
| 30.4 | -176.41 | -522.22 | 6.54 | – – 78 |
| 40.4 | 4.88 | 6.50 | 6.99 | 89 103 107 |
| 50.4 | 6.09 | 17.10 | 4.88 | 124 208 111 |
| 60.4 | 11.37 | 18.95 | 5.30 | 204 263 139 |
| 70.4 | 23.38 | 60.77 | 7.23 | 340 549 189 |
| 80.4 | 11.44 | 11.99 | 12.03 | 272 278 279 |
| 90.4 | 6.98 | 3.16 | 6.92 | 239 161 238 |
| 100.4 | 3.81 | 4.88 | 5.80 | 196 222 242 |
| 110.4 | -16.55 | -131.79 | 7.53 | – – 303 |
| 120.4 | 8.19 | 5.76 | 19.60 | 345 289 533 |
| 130.4 | 10.37 | 12.64 | 5.71 | 420 464 312 |
| 140.4 | 6.92 | 10.45 | 7.87 | 369 454 394 |
| 150.4 | 3.60 | 19.88 | -1.91 | 285 671 – |
| 160.4 | -31.32 | -78.46 | -5.24 | – – – |
| 170.4 | 7.26 | 7.74 | 2.98 | 459 474 294 |
| 180.4 | -15.46 | -37.54 | 1.79 | – – 241 |
| 190.4 | -21.24 | -8.17 | 2.65 | – – 310 |
| 200.4 | 6.44 | 8.39 | 8.90 | 508 581 598 |
| 210.4 | -1185.75 | -1339.54 | -1.00 | – – – |
| 220.4 | -122.24 | -67.84 | 9.55 | – – 681 |
| 230.4 | -9.75 | -12.12 | 4.20 | – – 472 |
| 240.4 | -4.59 | -8.79 | 4.23 | – – 495 |
| 250.4 | -0.35 | -2.32 | 7.30 | – – 677 |
| 260.4 | 1.36 | -0.42 | 40.04 | 304 – 1648 |
| 270.4 | 1.39 | 0.89 | -1.39 | 319 254 – |
| 280.4 | 2.71 | 2.50 | 3.21 | 462 443 503 |
| 290.4 | 4.48 | 4.87 | -8.20 | 615 641 – |
| 300.4 | -9.58 | -13.00 | 1.50 | – – 368 |
| 310.4 | 0.96 | -0.63 | 0.86 | 304 – 289 |
| 320.4 | 2.66 | 2.18 | 1.72 | 522 473 420 |
| 330.4 | 6.04 | 7.74 | 2.19 | 812 919 489 |
| 340.4 | -3.68 | -7.57 | 2.45 | – – 532 |
| 350.4 | 1.71 | 1.45 | 2.69 | 459 422 575 |
| 360.4 | -73.72 | -273.62 | 2.90 | – – 614 |
| 370.4 | 2.18 | -0.10 | 3.09 | 547 – 651 |
| 380.4 | 3.32 | 2.75 | 3.28 | 693 630 689 |
| 390.4 | -23.38 | -77.09 | 3.42 | – – 722 |
| 400.4 | 2.41 | -1.20 | 3.65 | 622 – 765 |
| 410.4 | 3.26 | 0.44 | 3.87 | 741 272 808 |
| 420.4 | 3.92 | 1.26 | 4.13 | 832 472 855 |
| 430.4 | 4.71 | 1.93 | 4.46 | 934 597 909 |
| 440.4 | 5.96 | 2.68 | 4.89 | 1075 722 974 |
| 450.4 | 8.82 | 4.04 | 5.52 | 1337 905 1058 |
| 460.4 | 31.94 | 13.41 | 6.77 | 2602 1686 1198 |
| 470.4 | -4.27 | -0.49 | 9.92 | – – 1481 |
| 480.4 | -7.96 | -5.12 | -3.62 | – – – |
| 490.4 | 60.48 | 11.64 | 57.33 | 3814 1673 3713 |
| 500.4 | 0.34 | 3.12 | -5.68 | 290 884 – |
| 510.4 | -1.41 | -7.05 | 1.82 | – – 688 |
| 520.4 | -2.65 | -0.60 | -4.21 | – – – |
| 530.4 | -0.42 | 0.38 | -1.65 | – 329 – |
| 540.4 | 0.39 | 0.97 | -0.55 | 338 531 – |
| 550.4 | 0.62 | 0.95 | 0.09 | 435 537 166 |
| 560.4 | 0.95 | 1.22 | 0.52 | 547 619 405 |
| 570.4 | 1.18 | 1.39 | 0.83 | 620 673 520 |
| 580.4 | 1.35 | 1.53 | 1.07 | 676 718 600 |
| 590.4 | 1.50 | 1.64 | 1.25 | 722 756 661 |
| 600.4 | 1.61 | 1.73 | 1.40 | 763 791 711 |
| 610.4 | 1.72 | 1.82 | 1.53 | 799 822 754 |
| 620.4 | 1.80 | 1.89 | 1.63 | 833 852 792 |
| 630.4 | 1.88 | 1.95 | 1.72 | 864 881 827 |
| 640.4 | 1.95 | 2.01 | 1.80 | 893 908 859 |
| 650.4 | 2.01 | 2.06 | 1.86 | 921 934 888 |
| 660.4 | 2.06 | 2.11 | 1.92 | 948 959 916 |
| 670.4 | 2.11 | 2.15 | 1.98 | 974 984 943 |
| 680.4 | 2.16 | 2.19 | 2.03 | 999 1008 968 |

Where some of the whole tensor's principal values are negative and others positive the crystal is hyperbolic, and guides light on cones. These are the ranges over which the number of negative values stays the same, leaving out those narrower than 3 cm⁻¹:

| From (cm⁻¹) | To (cm⁻¹) | Signs |
| --- | --- | --- |
| 72 | 75 | one principal value negative |
| 83 | 88 | one principal value negative |
| 123 | 126 | one principal value negative |
| 147 | 151 | two negative |
| 151 | 155 | one principal value negative |
| 161 | 166 | one principal value negative |
| 179 | 184 | one principal value negative |
| 210 | 219 | one principal value negative |
| 221 | 226 | two negative |
| 228 | 232 | two negative |
| 234 | 239 | one principal value negative |
| 240 | 244 | two negative |
| 244 | 262 | one principal value negative |
| 262 | 265 | two negative |
| 265 | 271 | two negative |
| 289 | 295 | one principal value negative |
| 299 | 303 | one principal value negative |
| 303 | 307 | two negative |
| 307 | 318 | one principal value negative |
| 338 | 360 | one principal value negative |
| 361 | 372 | one principal value negative |
| 390 | 433 | one principal value negative |
| 463 | 472 | one principal value negative |
| 483 | 487 | one principal value negative |
| 495 | 500 | two negative |
| 505 | 508 | one principal value negative |
| 512 | 515 | two negative |
| 518 | 541 | two negative |
| 541 | 544 | one principal value negative |
| 544 | 549 | two negative |

A flat face binds a surface polariton near where ε rises through −1, and a small sphere resonates where it rises through −2. Taking each axis as if it were isotropic, and leaving out crossings that lie within 1 cm⁻¹ of a mode with strength along that axis:

| Axis | ε = −1 (cm⁻¹) | ε = −2 (cm⁻¹) |
| --- | --- | --- |
| x | 36, 77, 149, 164, 182, 192, 195, 217, 226, 238, 247, 305, 343, 362, 392, 474, 481, 486, 498, 511, 526 | 36, 86, 149, 163, 182, 192, 195, 216, 225, 238, 243, 341, 362, 392, 473, 485, 497, 510, 522 |
| y | 32, 119, 165, 183, 188, 191, 218, 227, 257, 310, 345, 368, 401, 470, 485, 518 | 32, 75, 119, 165, 183, 188, 191, 218, 227, 238, 252, 308, 344, 366, 398, 469, 484 |
| z | 145, 151, 168, 177, 207, 271, 305, 502, 510, 536 | 145, 150, 176, 207, 270, 293, 501, 510, 528 |

With a break of under 0.5 cm⁻¹ taken as none, the widest band in which ε is under −1 is 462.9–474.3 cm⁻¹ along x, 239.5–257.2 cm⁻¹ along y and 512.0–535.6 cm⁻¹ along z. Such a band can end within 1 cm⁻¹ of a mode, and so at a crossing that the table leaves out.

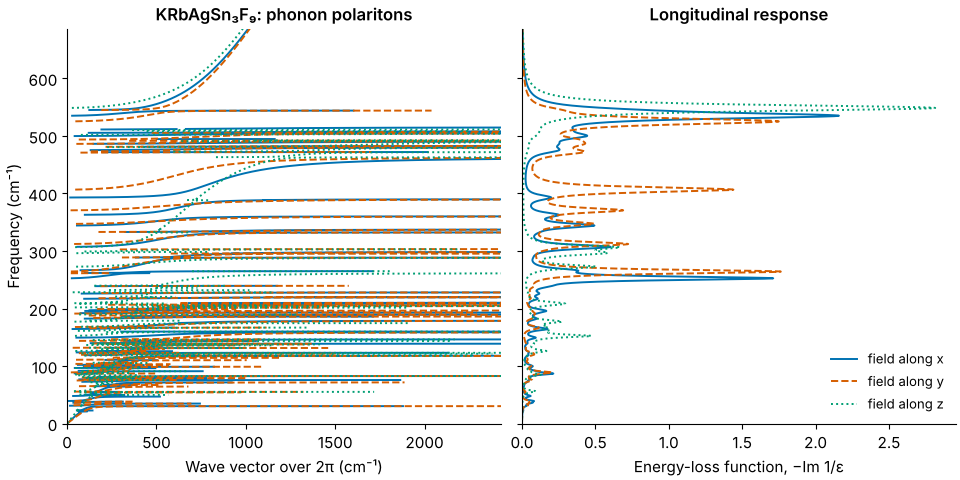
Left: the dispersion of light in ordering F1-4 (P1), without damping, for a field along each Cartesian axis. No wave travels where a curve is missing. Right: the energy-loss function with the assumed widths, which peaks at the longitudinal frequencies.

The widest ranges over which it is hyperbolic without a break, on a grid with steps of 0.11 cm⁻¹, are 221–273, 390–433 and 338–372 cm⁻¹.
